# The search for the structures of Ti2Si3Se9O

The nominal charges in Ti2Si3Se9O are Ti +4, Si +4, Se -2 and O -2. A search relaxed 36275 starts, in cells of up to 60 atoms, and found 4101 distinct states, numbered from the lowest. These energies come from a learned interatomic potential, not from DFT, and are for static structures at zero pressure. They are in meV per atom above the lowest state. A structure is given by its space group, its conventional cell in Å and degrees, and one atom of each site, with its Wyckoff position and fractional coordinates. Wave vectors and meshes refer to the primitive cell that was calculated, which isn't always the one printed. An atom's neighbours are those within 1.2 times the distance of its nearest, with each distance scaled by the two atoms' covalent radii, and any within the sum of those radii.

## The course of the search

Of the states, 4 lie within 5 meV/atom of the lowest, 37 within 10, 424 within 25, 1499 within 50 and 2523 within 100. After the first search, 3 more lineages each began from starts of their own, and then all were merged. Before the merger the first search ended at +6.5 meV/atom, and the others at +5.7, +6.5 and +7.4. No start reached the lowest state directly: it came from changing or reordering another, so a lower state may well exist. Within 50 meV/atom of it, starts reached 1490 states, 1135 of them only once and 59 twice. By the Chao1 estimate about 10726 more in that range were missed.

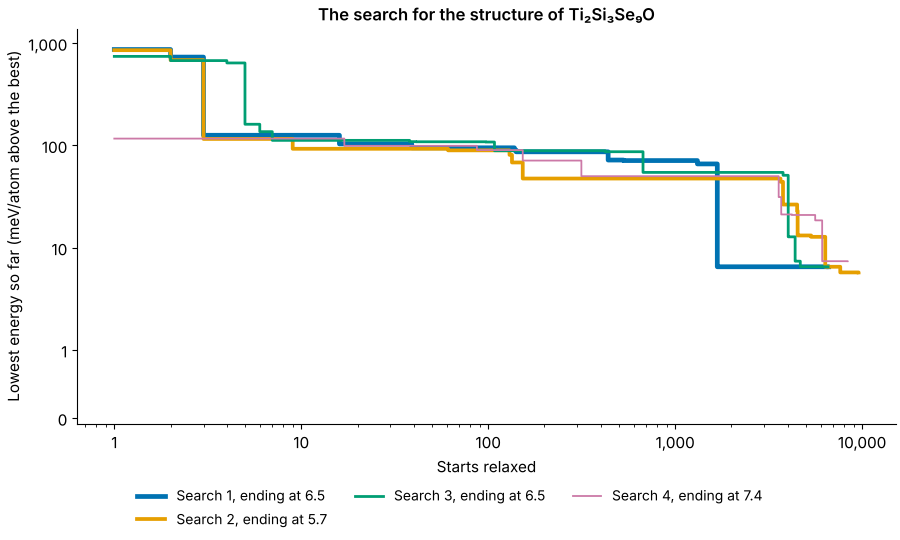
The lowest energy against the number of starts in 4 independent searches, which ended at 6.5, 5.7, 6.5 and 7.4 meV/atom above the lowest state. They were then merged, and 4,950 more starts, not shown, lowered it by 2.0 meV/atom. The energy axis is linear up to 1 meV/atom and logarithmic above.

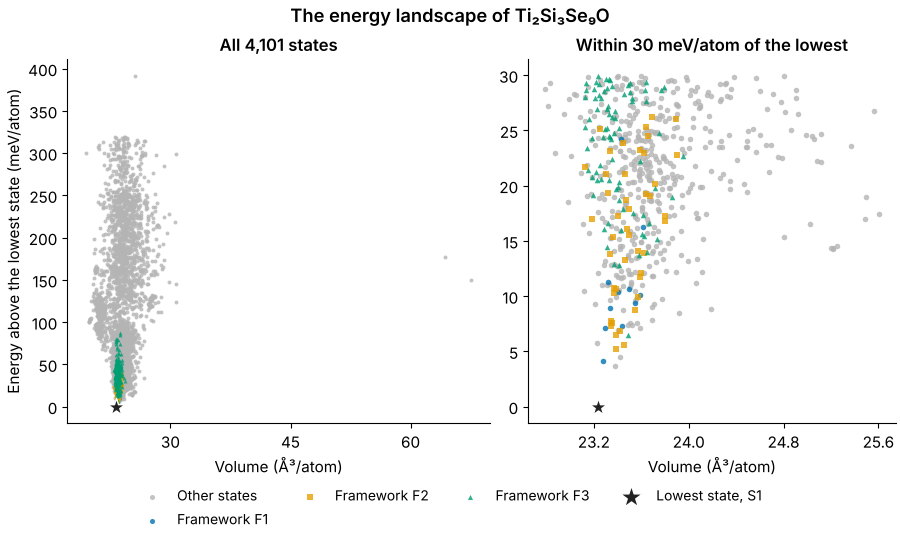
The energy and volume of the 4,101 states that the search relaxed fully, of which 590 lie within 30 meV/atom of the lowest. The lowest, S1, has space group Cm and 23.24 Å³/atom. Only the lower starts were followed to the end, so high states are under-counted. A framework's colour marks any state that loosely matches its geometry, in a cell of any size.

## The low-lying structures

S1, with 30 atoms in the cell that was calculated:
Cm; a 14.054, b 3.521, c 28.678, α 90.0, β 100.8, γ 90.0
Ti 2a 0.620 0.500 0.106
Ti 2a 0.967 0.500 0.021
Ti 2a 0.244 0.500 0.704
Ti 2a 0.097 0.000 0.616
Si 2a 0.957 0.500 0.525
Si 2a 0.826 0.500 0.408
Si 2a 0.156 0.000 0.325
Si 2a 0.754 0.500 0.237
Si 2a 0.318 0.500 0.930
Si 2a 0.122 0.500 0.823
Se 2a 0.056 0.000 0.512
Se 2a 0.804 0.500 0.485
Se 2a 0.913 0.000 0.388
Se 2a 0.052 0.500 0.312
Se 2a 0.854 0.000 0.228
Se 2a 0.605 0.500 0.192
Se 2a 0.739 0.000 0.109
Se 2a 0.973 0.500 0.103
Se 2a 0.587 0.500 0.012
Se 2a 0.825 0.000 0.009
Se 2a 0.410 0.000 0.911
Se 2a 0.158 0.500 0.904
Se 2a 0.258 0.500 0.794
Se 2a 0.017 0.000 0.804
Se 2a 0.864 0.500 0.706
Se 2a 0.100 0.000 0.698
Se 2a 0.218 0.500 0.609
Se 2a 0.952 0.500 0.602
O 2a 0.715 0.500 0.380
O 2a 0.737 0.500 0.292
Ti has 5 or 6 Se at 2.35–2.71 Å; Si has 4 Se/O at 1.61–2.32 Å.
Volume 23.24 Å³/atom. Energy 0.0 meV/atom.
By those neighbours, the Ti polyhedra share edges with one another and form chains; the Si polyhedra share corners with one another and form chains. All the bonds between cations and anions together form sheets.

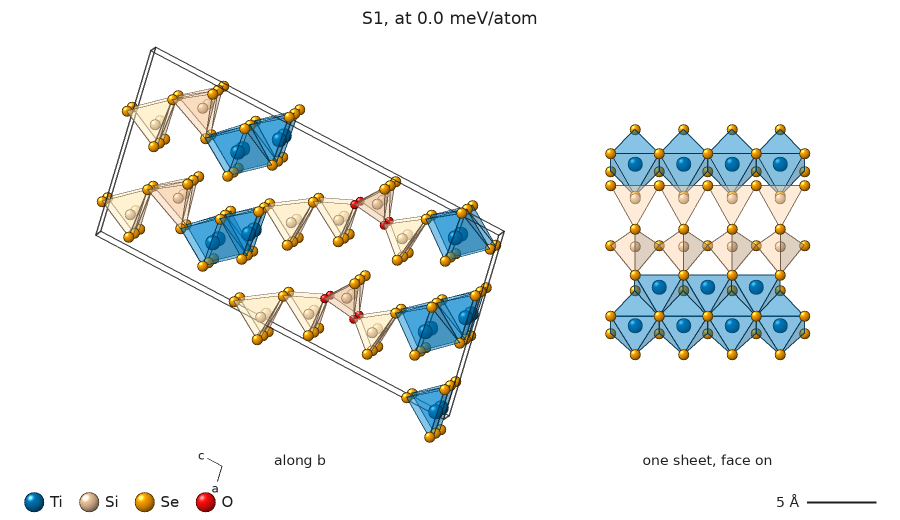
S1, at 0.0 meV/atom, seen along b (left) and as one sheet, face on (right), with its conventional cell outlined. Polyhedra are drawn round Ti and Si.

S2, with 45 atoms in the cell that was calculated:
P1; a 3.524, b 14.275, c 21.297, α 79.0, β 89.9, γ 89.9
Ti 0.829 0.735 0.088
Ti 0.328 0.903 0.332
Ti 0.325 0.541 0.522
Ti 0.827 0.722 0.427
Ti 0.824 0.923 0.649
Ti 0.325 0.753 0.754
Si 0.830 0.302 0.111
Si 0.827 0.496 0.199
Si 0.829 0.081 0.234
Si 0.325 0.288 0.454
Si 0.324 0.105 0.557
Si 0.334 0.306 0.785
Si 0.330 0.488 0.846
Si 0.331 0.902 0.985
Si 0.333 0.138 0.900
Se 0.830 0.561 0.094
Se 0.328 0.737 0.333
Se 0.829 0.923 0.237
Se 0.331 0.354 0.045
Se 0.326 0.530 0.260
Se 0.328 0.756 0.162
Se 0.829 0.933 0.049
Se 0.327 0.113 0.297
Se 0.828 0.333 0.210
Se 0.831 0.138 0.129
Se 0.827 0.553 0.427
Se 0.826 0.757 0.657
Se 0.325 0.949 0.554
Se 0.826 0.314 0.384
Se 0.824 0.541 0.601
Se 0.325 0.730 0.507
Se 0.826 0.919 0.410
Se 0.823 0.131 0.621
Se 0.325 0.362 0.537
Se 0.327 0.579 0.748
Se 0.330 0.744 0.991
Se 0.333 0.985 0.884
Se 0.835 0.327 0.717
Se 0.829 0.508 0.911
Se 0.823 0.757 0.832
Se 0.323 0.943 0.727
Se 0.832 0.180 0.956
O 0.325 0.172 0.487
O 0.332 0.377 0.836
O 0.334 0.197 0.827
Ti has 5 or 6 Se at 2.35–2.79 Å; Si has 4 Se/O at 1.61–2.32 Å.
Volume 23.37 Å³/atom. Energy +3.7 meV/atom.
By those neighbours, the Ti polyhedra share edges with one another and form chains; the Si polyhedra share corners with one another and form chains. All the bonds between cations and anions together form sheets.

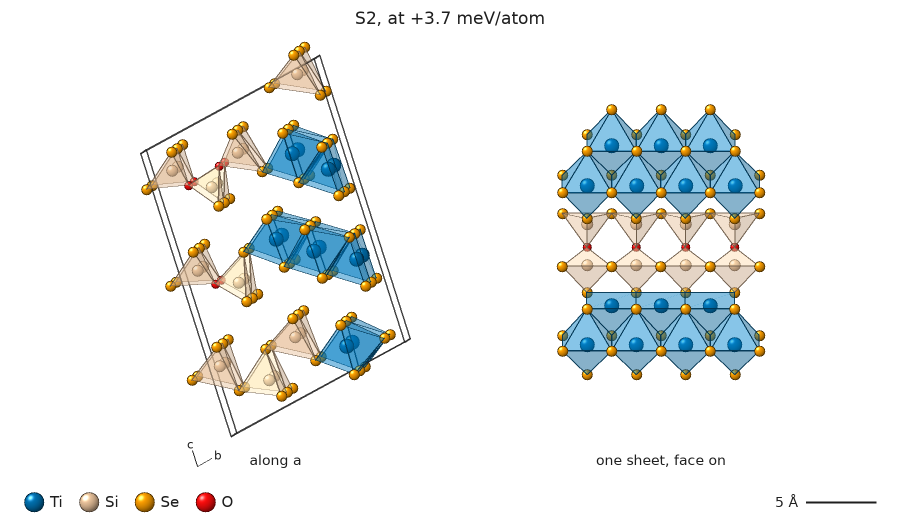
S2, at +3.7 meV/atom, seen along a (left) and as one sheet, face on (right), with its conventional cell outlined. Polyhedra are drawn round Ti and Si.

S3, with 60 atoms in the cell that was calculated:
Cm; a 56.164, b 3.523, c 14.150, α 90.0, β 93.8, γ 90.0
Ti 2a 0.052 0.000 0.953
Ti 2a 0.010 0.000 0.545
Ti 2a 0.352 0.000 0.596
Ti 2a 0.307 0.500 0.699
Ti 2a 0.053 0.500 0.435
Ti 2a 0.008 0.500 0.058
Ti 2a 0.353 0.500 0.094
Ti 2a 0.310 0.000 0.199
Si 2a 0.262 0.000 0.797
Si 2a 0.203 0.000 0.882
Si 2a 0.164 0.000 0.019
Si 2a 0.117 0.000 0.886
Si 2a 0.465 0.000 0.645
Si 2a 0.411 0.000 0.780
Si 2a 0.265 0.500 0.293
Si 2a 0.207 0.500 0.390
Si 2a 0.158 0.500 0.538
Si 2a 0.120 0.500 0.377
Si 2a 0.462 0.500 0.150
Si 2a 0.417 0.500 0.264
Se 2a 0.254 0.500 0.693
Se 2a 0.243 0.000 0.933
Se 2a 0.192 0.500 0.788
Se 2a 0.147 0.000 0.627
Se 2a 0.112 0.500 0.783
Se 2a 0.095 0.000 0.013
Se 2a 0.053 0.500 0.836
Se 2a 0.051 0.000 0.581
Se 2a 0.004 0.000 0.934
Se 2a 0.005 0.500 0.681
Se 2a 0.456 0.500 0.543
Se 2a 0.452 0.000 0.790
Se 2a 0.397 0.000 0.628
Se 2a 0.401 0.500 0.874
Se 2a 0.353 0.000 0.975
Se 2a 0.349 0.500 0.736
Se 2a 0.304 0.000 0.576
Se 2a 0.301 0.000 0.837
Se 2a 0.257 0.000 0.189
Se 2a 0.248 0.500 0.430
Se 2a 0.194 0.000 0.298
Se 2a 0.199 0.500 0.542
Se 2a 0.158 0.500 0.116
Se 2a 0.117 0.000 0.274
Se 2a 0.095 0.500 0.497
Se 2a 0.054 0.000 0.319
Se 2a 0.049 0.500 0.097
Se 2a 0.005 0.500 0.422
Se 2a 0.001 0.000 0.194
Se 2a 0.455 0.000 0.046
Se 2a 0.397 0.500 0.122
Se 2a 0.411 0.000 0.363
Se 2a 0.354 0.500 0.478
Se 2a 0.351 0.000 0.236
Se 2a 0.305 0.500 0.075
Se 2a 0.304 0.500 0.334
O 2a 0.190 0.000 0.981
O 2a 0.145 0.000 0.926
O 2a 0.147 0.500 0.430
O 2a 0.445 0.500 0.238
Ti has 5 or 6 Se at 2.34–2.72 Å; Si has 4 Se/O at 1.61–2.31 Å.
Volume 23.28 Å³/atom. Energy +4.1 meV/atom.
By those neighbours, the Ti polyhedra share edges with one another and form chains; the Si polyhedra share corners with one another and form chains. All the bonds between cations and anions together form sheets.

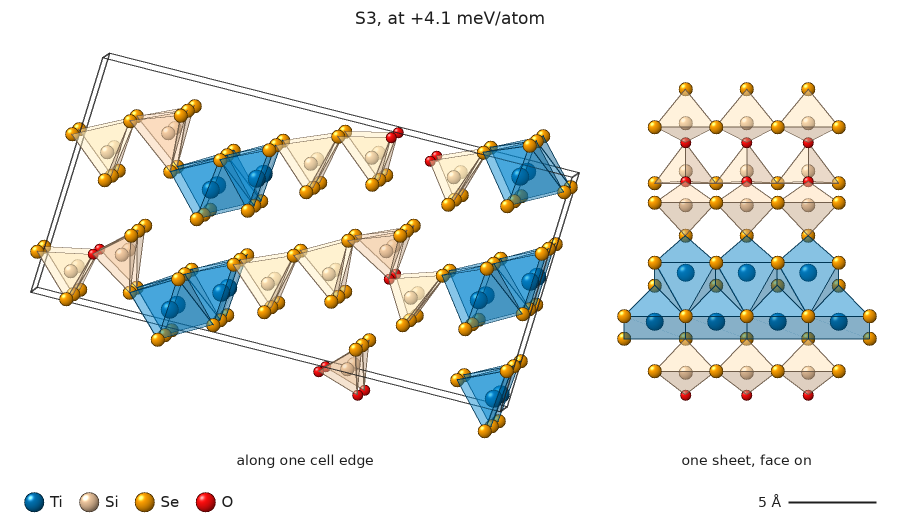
S3, at +4.1 meV/atom, seen along one cell edge (left) and as one sheet, face on (right), with its smallest cell outlined. Polyhedra are drawn round Ti and Si where four to nine neighbours enclose it.

S4, with 45 atoms in the cell that was calculated:
Cm; a 28.053, b 3.524, c 23.648, α 90.0, β 115.7, γ 90.0
Ti 2a 0.130 0.500 0.813
Ti 2a 0.092 0.000 0.912
Ti 2a 0.875 0.500 0.663
Ti 2a 0.909 0.000 0.561
Ti 2a 0.708 0.000 0.342
Ti 2a 0.745 0.500 0.243
Si 2a 0.290 0.500 0.890
Si 2a 0.336 0.500 0.764
Si 2a 0.124 0.000 0.565
Si 2a 0.006 0.000 0.480
Si 2a 0.165 0.000 0.438
Si 2a 0.959 0.500 0.215
Si 2a 0.835 0.500 0.156
Si 2a 0.553 0.000 0.010
Si 2a 0.982 0.500 0.100
Se 2a 0.174 0.000 0.906
Se 2a 0.956 0.500 0.657
Se 2a 0.913 0.000 0.756
Se 2a 0.306 0.000 0.958
Se 2a 0.089 0.000 0.737
Se 2a 0.044 0.500 0.835
Se 2a 0.006 0.000 0.947
Se 2a 0.286 0.000 0.704
Se 2a 0.216 0.500 0.801
Se 2a 0.362 0.500 0.867
Se 2a 0.002 0.000 0.573
Se 2a 0.790 0.000 0.337
Se 2a 0.743 0.500 0.433
Se 2a 0.133 0.500 0.630
Se 2a 0.968 0.500 0.414
Se 2a 0.874 0.500 0.484
Se 2a 0.825 0.000 0.586
Se 2a 0.115 0.500 0.380
Se 2a 0.195 0.000 0.542
Se 2a 0.838 0.500 0.252
Se 2a 0.631 0.000 0.005
Se 2a 0.567 0.000 0.111
Se 2a 0.983 0.000 0.282
Se 2a 0.793 0.000 0.091
Se 2a 0.707 0.000 0.166
Se 2a 0.659 0.500 0.265
Se 2a 0.931 0.000 0.045
O 2a 0.070 0.000 0.500
O 2a 0.897 0.500 0.167
O 2a 0.991 0.500 0.172
Ti has 5 or 6 Se at 2.34–2.72 Å; Si has 4 Se/O at 1.61–2.32 Å.
Volume 23.42 Å³/atom. Energy +4.5 meV/atom.
By those neighbours, the Ti polyhedra share edges with one another and form chains; the Si polyhedra share corners with one another and form chains. All the bonds between cations and anions together form sheets.

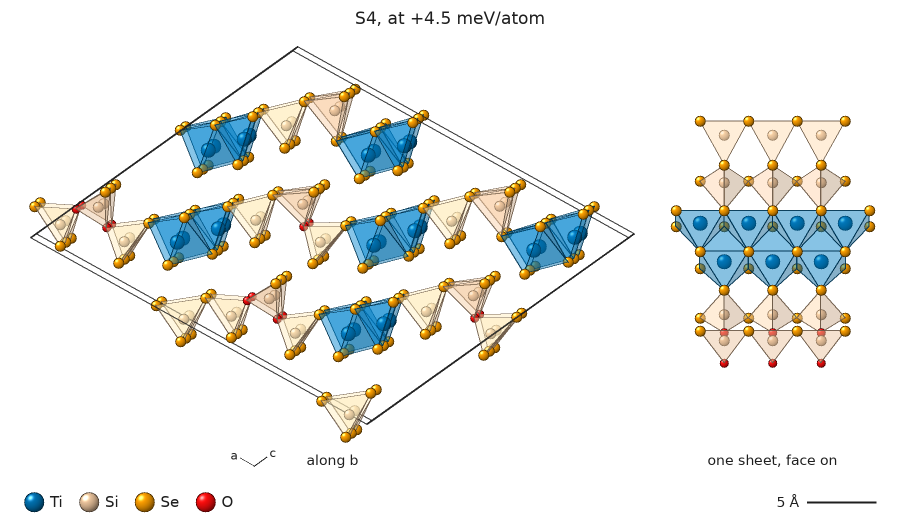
S4, at +4.5 meV/atom, seen along b (left) and as one sheet, face on (right), with its conventional cell outlined. Polyhedra are drawn round Ti and Si.

S5, with 60 atoms in the cell that was calculated:
P1; a 3.524, b 14.287, c 27.917, α 93.5, β 90.0, γ 90.0
Ti 0.042 0.043 0.896
Ti 0.044 0.451 0.977
Ti 0.547 0.314 0.395
Ti 0.044 0.709 0.484
Ti 0.544 0.563 0.892
Ti 0.542 0.941 0.985
Ti 0.043 0.905 0.301
Ti 0.543 0.805 0.392
Si 0.047 0.195 0.476
Si 0.046 0.109 0.591
Si 0.045 0.971 0.670
Si 0.044 0.105 0.763
Si 0.544 0.351 0.066
Si 0.545 0.230 0.179
Si 0.546 0.418 0.274
Si 0.544 0.604 0.574
Si 0.544 0.463 0.680
Si 0.544 0.622 0.757
Si 0.042 0.854 0.079
Si 0.042 0.743 0.171
Se 0.547 0.297 0.494
Se 0.046 0.058 0.512
Se 0.546 0.202 0.615
Se 0.044 0.375 0.703
Se 0.544 0.207 0.772
Se 0.042 0.981 0.809
Se 0.542 0.158 0.892
Se 0.044 0.418 0.894
Se 0.042 0.063 0.991
Se 0.544 0.315 0.987
Se 0.044 0.453 0.083
Se 0.544 0.209 0.096
Se 0.545 0.387 0.192
Se 0.045 0.146 0.206
Se 0.543 0.023 0.302
Se 0.547 0.279 0.308
Se 0.047 0.429 0.406
Se 0.047 0.172 0.397
Se 0.544 0.829 0.492
Se 0.544 0.574 0.494
Se 0.044 0.704 0.593
Se 0.543 0.459 0.599
Se 0.545 0.874 0.680
Se 0.044 0.724 0.763
Se 0.544 0.503 0.806
Se 0.044 0.679 0.890
Se 0.542 0.900 0.902
Se 0.544 0.573 0.987
Se 0.042 0.806 0.001
Se 0.542 0.957 0.091
Se 0.042 0.883 0.211
Se 0.542 0.645 0.183
Se 0.046 0.518 0.290
Se 0.543 0.767 0.307
Se 0.044 0.927 0.397
Se 0.044 0.670 0.400
O 0.045 0.010 0.617
O 0.044 0.062 0.707
O 0.544 0.571 0.702
O 0.042 0.769 0.114
Ti has 5 or 6 Se at 2.34–2.81 Å; Si has 4 Se/O at 1.61–2.32 Å.
Volume 23.39 Å³/atom. Energy +5.2 meV/atom.
By those neighbours, the Ti polyhedra share edges with one another and form chains; the Si polyhedra share corners with one another and form chains. All the bonds between cations and anions together form sheets.

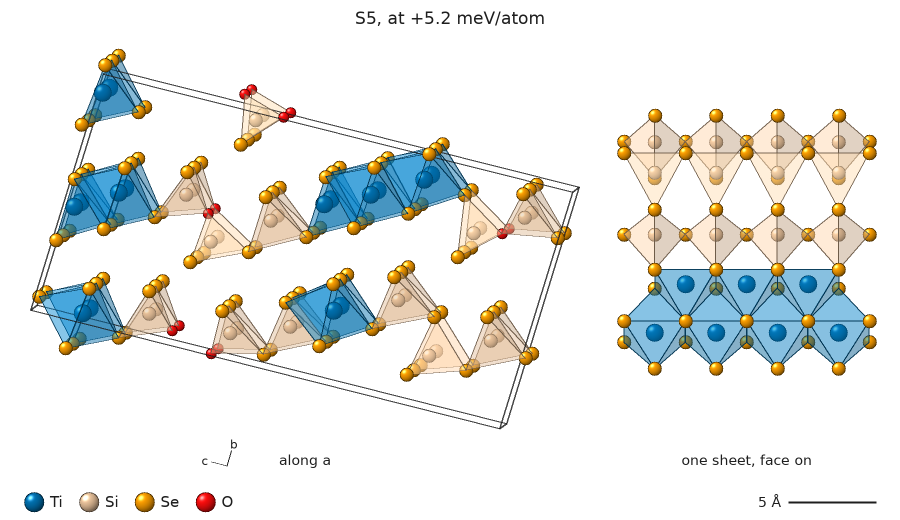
S5, at +5.2 meV/atom, seen along a (left) and as one sheet, face on (right), with its conventional cell outlined. Polyhedra are drawn round Ti and Si.

S6, with 60 atoms in the cell that was calculated:
P1; a 3.523, b 14.345, c 27.964, α 86.1, β 86.4, γ 90.0
Ti 0.201 0.204 0.512
Ti 0.908 0.041 0.107
Ti 0.950 0.449 0.021
Ti 0.659 0.316 0.597
Ti 0.408 0.560 0.105
Ti 0.452 0.939 0.018
Ti 0.110 0.910 0.704
Ti 0.653 0.805 0.617
Si 0.748 0.110 0.419
Si 0.793 0.985 0.332
Si 0.841 0.112 0.237
Si 0.495 0.348 0.932
Si 0.550 0.228 0.820
Si 0.598 0.411 0.722
Si 0.199 0.710 0.526
Si 0.255 0.608 0.413
Si 0.301 0.455 0.318
Si 0.340 0.616 0.240
Si 0.000 0.854 0.924
Si 0.046 0.744 0.832
Se 0.707 0.324 0.502
Se 0.709 0.068 0.498
Se 0.256 0.210 0.404
Se 0.812 0.366 0.296
Se 0.347 0.213 0.225
Se 0.864 0.985 0.195
Se 0.407 0.157 0.108
Se 0.909 0.415 0.104
Se 0.956 0.061 0.011
Se 0.455 0.313 0.011
Se 0.003 0.450 0.915
Se 0.510 0.207 0.902
Se 0.558 0.383 0.804
Se 0.064 0.145 0.792
Se 0.611 0.027 0.700
Se 0.615 0.275 0.687
Se 0.159 0.431 0.595
Se 0.159 0.173 0.596
Se 0.707 0.811 0.509
Se 0.215 0.572 0.494
Se 0.769 0.696 0.384
Se 0.261 0.455 0.399
Se 0.298 0.888 0.322
Se 0.842 0.718 0.235
Se 0.365 0.499 0.191
Se 0.906 0.675 0.108
Se 0.411 0.899 0.102
Se 0.455 0.570 0.010
Se 0.961 0.805 0.002
Se 0.506 0.956 0.912
Se 0.066 0.886 0.793
Se 0.552 0.647 0.820
Se 0.105 0.512 0.708
Se 0.612 0.770 0.701
Se 0.158 0.926 0.607
Se 0.160 0.672 0.606
O 0.766 0.023 0.386
O 0.812 0.075 0.294
O 0.313 0.562 0.295
O 0.017 0.769 0.889
Ti has 5 or 6 Se at 2.34–2.72 Å; Si has 4 Se/O at 1.61–2.32 Å.
Volume 23.45 Å³/atom. Energy +5.6 meV/atom.
By those neighbours, the Ti polyhedra share edges with one another and form chains; the Si polyhedra share corners with one another and form chains. All the bonds between cations and anions together form sheets.

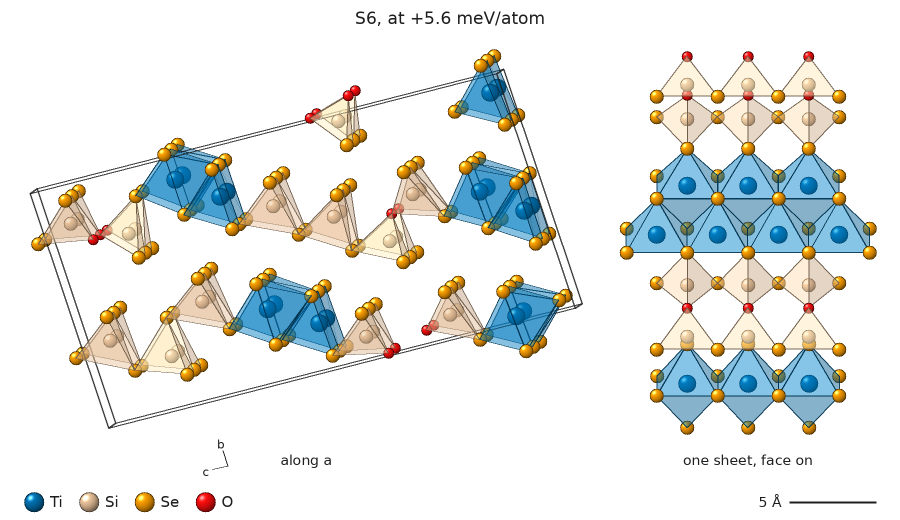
S6, at +5.6 meV/atom, seen along a (left) and as one sheet, face on (right), with its conventional cell outlined. Polyhedra are drawn round Ti and Si.

S7, with 30 atoms in the cell that was calculated:
P1; a 7.007, b 7.164, c 14.739, α 99.9, β 96.9, γ 104.1
Ti 0.503 0.556 0.723
Ti 0.633 0.251 0.552
Ti 0.003 0.556 0.727
Ti 0.133 0.251 0.552
Si 0.512 0.350 0.971
Si 0.271 0.990 0.364
Si 0.160 0.740 0.166
Si 0.010 0.336 0.972
Si 0.770 0.976 0.370
Si 0.641 0.697 0.139
Se 0.675 0.260 0.714
Se 0.298 0.951 0.512
Se 0.694 0.129 0.938
Se 0.817 0.801 0.730
Se 0.441 0.495 0.539
Se 0.573 0.187 0.349
Se 0.434 0.887 0.109
Se 0.555 0.596 0.894
Se 0.070 0.413 0.134
Se 0.177 0.260 0.714
Se 0.803 0.959 0.522
Se 0.672 0.661 0.292
Se 0.205 0.128 0.938
Se 0.312 0.800 0.728
Se 0.942 0.497 0.542
Se 0.061 0.189 0.350
Se 0.929 0.883 0.108
Se 0.058 0.595 0.903
O 0.201 0.795 0.282
O 0.569 0.470 0.081
Ti has 5 or 6 Se at 2.35–2.69 Å; Si has 4 Se/O at 1.61–2.33 Å.
Volume 23.23 Å³/atom. Energy +5.7 meV/atom.
By those neighbours, the Ti polyhedra share edges with one another and form chains; the Si polyhedra share corners with one another and form chains. All the bonds between cations and anions together form sheets.

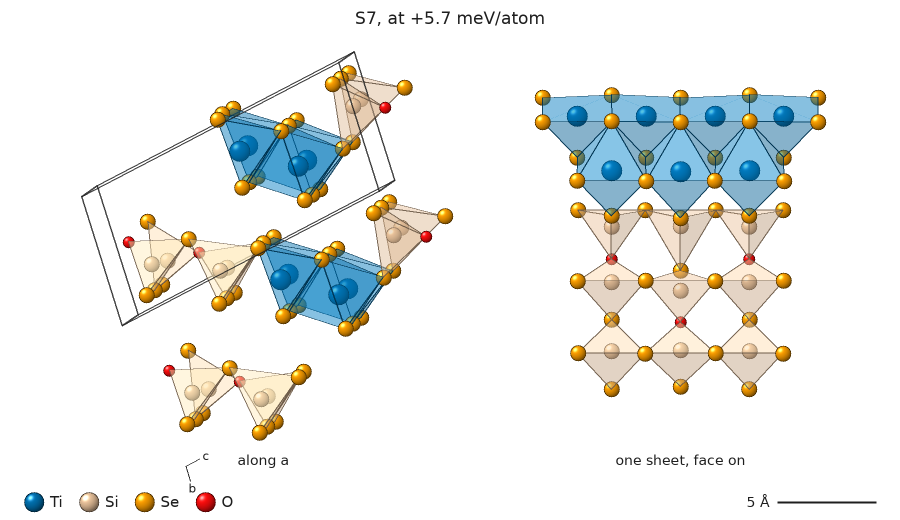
S7, at +5.7 meV/atom, seen along a (left) and as one sheet, face on (right), with its conventional cell outlined. Polyhedra are drawn round Ti and Si.

S8, with 60 atoms in the cell that was calculated:
P1; a 3.520, b 14.279, c 28.025, α 85.0, β 90.0, γ 90.0
Ti 0.531 0.795 0.489
Ti 0.032 0.955 0.893
Ti 0.031 0.547 0.981
Ti 0.532 0.600 0.305
Ti 0.031 0.701 0.396
Ti 0.532 0.442 0.895
Ti 0.532 0.057 0.979
Ti 0.030 0.091 0.285
Si 0.032 0.887 0.581
Si 0.032 0.011 0.668
Si 0.032 0.884 0.764
Si 0.531 0.643 0.072
Si 0.532 0.773 0.182
Si 0.528 0.277 0.484
Si 0.531 0.395 0.590
Si 0.532 0.551 0.681
Si 0.532 0.389 0.761
Si 0.032 0.147 0.070
Si 0.031 0.257 0.159
Si 0.529 0.194 0.369
Se 0.032 0.673 0.495
Se 0.031 0.931 0.502
Se 0.532 0.785 0.595
Se 0.032 0.640 0.702
Se 0.532 0.782 0.777
Se 0.032 0.012 0.804
Se 0.533 0.838 0.893
Se 0.032 0.587 0.898
Se 0.032 0.935 0.988
Se 0.531 0.681 0.992
Se 0.031 0.541 0.090
Se 0.531 0.784 0.099
Se 0.532 0.624 0.214
Se 0.032 0.866 0.200
Se 0.530 0.973 0.294
Se 0.031 0.738 0.311
Se 0.532 0.578 0.401
Se 0.531 0.838 0.404
Se 0.028 0.182 0.508
Se 0.529 0.422 0.509
Se 0.031 0.310 0.623
Se 0.533 0.549 0.601
Se 0.532 0.108 0.676
Se 0.032 0.286 0.767
Se 0.532 0.507 0.809
Se 0.032 0.328 0.890
Se 0.532 0.098 0.896
Se 0.532 0.424 0.990
Se 0.032 0.193 0.992
Se 0.532 0.044 0.085
Se 0.030 0.113 0.198
Se 0.531 0.354 0.173
Se 0.032 0.481 0.305
Se 0.529 0.231 0.290
Se 0.029 0.090 0.386
Se 0.528 0.328 0.404
O 0.032 0.972 0.615
O 0.032 0.920 0.706
O 0.532 0.445 0.706
O 0.031 0.234 0.103
Ti has 5 or 6 Se at 2.35–2.81 Å; Si has 4 Se/O at 1.60–2.32 Å.
Volume 23.39 Å³/atom. Energy +6.5 meV/atom.
By those neighbours, the Ti polyhedra share edges with one another and form chains; the Si polyhedra share corners with one another and form chains. All the bonds between cations and anions together form sheets.

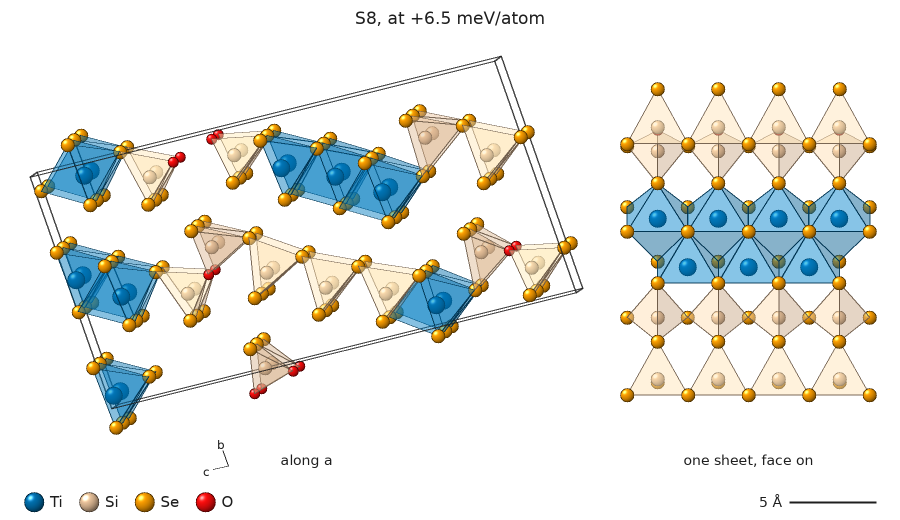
S8, at +6.5 meV/atom, seen along a (left) and as one sheet, face on (right), with its conventional cell outlined. Polyhedra are drawn round Ti and Si.

S9, with 15 atoms in the cell that was calculated:
Cm; a 13.893, b 3.519, c 14.462, α 90.0, β 94.6, γ 90.0
Ti 2a 0.181 0.000 0.885
Ti 2a 0.280 0.500 0.713
Si 2a 0.099 0.500 0.066
Si 2a 0.093 0.500 0.477
Si 2a 0.484 0.000 0.243
Se 2a 0.384 0.500 0.263
Se 2a 0.401 0.000 0.710
Se 2a 0.497 0.500 0.512
Se 2a 0.307 0.500 0.898
Se 2a 0.043 0.500 0.917
Se 2a 0.204 0.000 0.091
Se 2a 0.137 0.000 0.725
Se 2a 0.129 0.500 0.324
Se 2a 0.246 0.500 0.541
O 2a 0.013 0.500 0.135
Ti has 5 or 6 Se at 2.35–2.68 Å; Si has 4 Se/O at 1.61–2.30 Å.
Volume 23.49 Å³/atom. Energy +6.5 meV/atom.
By those neighbours, the Ti polyhedra share edges with one another and form chains; the Si polyhedra share corners with one another and form chains. All the bonds between cations and anions together form sheets.

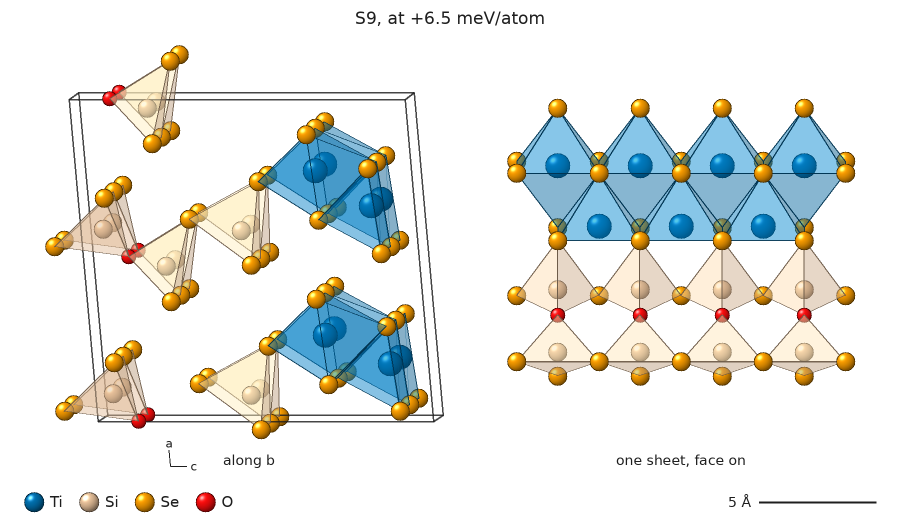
S9, at +6.5 meV/atom, seen along b (left) and as one sheet, face on (right), with its conventional cell outlined. Polyhedra are drawn round Ti and Si.

S10, with 60 atoms in the cell that was calculated:
P1; a 3.519, b 14.087, c 28.383, α 92.8, β 90.0, γ 90.1
Ti 0.100 0.442 0.037
Ti 0.599 0.393 0.349
Ti 0.099 0.291 0.438
Ti 0.100 0.685 0.538
Ti 0.600 0.560 0.955
Ti 0.600 0.943 0.057
Ti 0.100 0.882 0.357
Ti 0.600 0.780 0.446
Si 0.599 0.201 0.530
Si 0.601 0.130 0.646
Si 0.601 0.998 0.729
Si 0.601 0.132 0.819
Si 0.600 0.050 0.937
Si 0.600 0.338 0.126
Si 0.599 0.205 0.236
Si 0.600 0.606 0.632
Si 0.599 0.519 0.729
Si 0.599 0.672 0.838
Si 0.100 0.834 0.142
Si 0.099 0.715 0.230
Se 0.099 0.307 0.542
Se 0.600 0.068 0.571
Se 0.101 0.227 0.666
Se 0.098 0.428 0.750
Se 0.102 0.233 0.831
Se 0.600 0.998 0.860
Se 0.100 0.150 0.955
Se 0.099 0.416 0.954
Se 0.100 0.060 0.065
Se 0.599 0.305 0.048
Se 0.100 0.441 0.143
Se 0.600 0.194 0.155
Se 0.599 0.358 0.261
Se 0.099 0.111 0.257
Se 0.601 0.002 0.355
Se 0.099 0.252 0.357
Se 0.599 0.415 0.443
Se 0.598 0.154 0.454
Se 0.600 0.808 0.541
Se 0.599 0.548 0.557
Se 0.100 0.712 0.639
Se 0.598 0.670 0.756
Se 0.100 0.900 0.740
Se 0.099 0.771 0.858
Se 0.600 0.527 0.866
Se 0.100 0.678 0.960
Se 0.599 0.908 0.970
Se 0.600 0.564 0.049
Se 0.099 0.799 0.064
Se 0.600 0.936 0.157
Se 0.100 0.856 0.269
Se 0.599 0.615 0.242
Se 0.100 0.511 0.346
Se 0.600 0.741 0.363
Se 0.100 0.905 0.450
Se 0.100 0.641 0.456
O 0.600 0.034 0.675
O 0.601 0.091 0.764
O 0.599 0.528 0.671
O 0.099 0.742 0.174
Ti has 5 or 6 Se at 2.34–2.85 Å (uncounted ones from 2.89); Si has 4 Se/O at 1.61–2.32 Å.
Volume 23.42 Å³/atom. Energy +6.9 meV/atom.
By those neighbours, the Ti polyhedra share edges with one another and form chains; the Si polyhedra share corners with one another and form chains. All the bonds between cations and anions together form sheets.

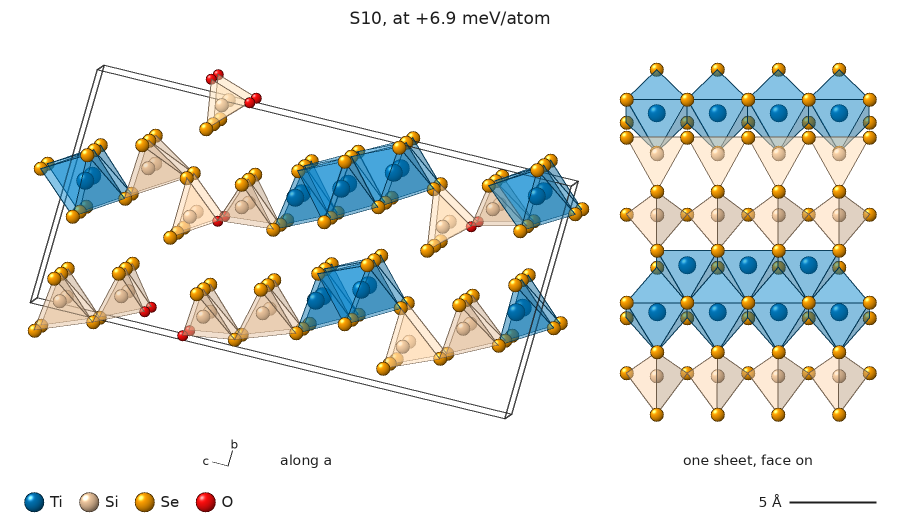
S10, at +6.9 meV/atom, seen along a (left) and as one sheet, face on (right), with its conventional cell outlined. Polyhedra are drawn round Ti and Si.

S11, with 45 atoms in the cell that was calculated:
P1; a 3.527, b 17.181, c 18.098, α 74.8, β 87.4, γ 84.3
Ti 0.498 0.645 0.308
Ti 0.047 0.599 0.161
Ti 0.605 0.548 0.014
Ti 0.317 0.335 0.639
Ti 0.895 0.264 0.506
Ti 0.892 0.906 0.683
Si 0.652 0.573 0.793
Si 0.746 0.402 0.779
Si 0.072 0.227 0.304
Si 0.205 0.227 0.103
Si 0.303 0.039 0.151
Si 0.362 0.973 0.009
Si 0.354 0.962 0.821
Si 0.862 0.891 0.473
Si 0.945 0.691 0.455
Se 0.047 0.664 0.028
Se 0.593 0.643 0.880
Se 0.899 0.885 0.036
Se 0.595 0.496 0.164
Se 0.153 0.456 0.001
Se 0.713 0.251 0.020
Se 0.281 0.313 0.812
Se 0.491 0.711 0.175
Se 0.919 0.326 0.364
Se 0.118 0.309 0.182
Se 0.045 0.542 0.316
Se 0.429 0.165 0.514
Se 0.609 0.138 0.330
Se 0.366 0.917 0.389
Se 0.823 0.970 0.215
Se 0.333 0.384 0.504
Se 0.943 0.754 0.329
Se 0.351 0.022 0.696
Se 0.888 0.977 0.546
Se 0.887 0.759 0.546
Se 0.861 0.230 0.661
Se 0.892 0.871 0.843
Se 0.455 0.806 0.697
Se 0.154 0.609 0.710
Se 0.485 0.600 0.472
Se 0.324 0.056 0.889
Se 0.759 0.446 0.650
O 0.696 0.472 0.823
O 0.327 0.037 0.061
O 0.247 0.133 0.153
Ti has 5 or 6 Se at 2.36–2.79 Å (uncounted ones from 2.87); Si has 4 Se/O at 1.61–2.33 Å.
Volume 23.40 Å³/atom. Energy +7.0 meV/atom.
By those neighbours, the Ti polyhedra share edges with one another and form chains; the Si polyhedra share corners with one another and form chains. All the bonds between cations and anions together form sheets.

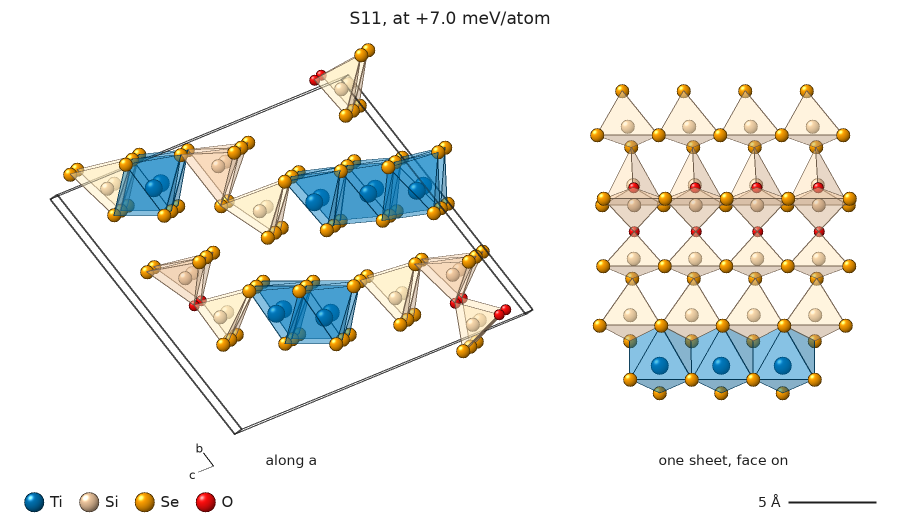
S11, at +7.0 meV/atom, seen along a (left) and as one sheet, face on (right), with its conventional cell outlined. Polyhedra are drawn round Ti and Si.

S12, with 60 atoms in the cell that was calculated:
Cm; a 56.739, b 3.521, c 14.003, α 90.0, β 92.5, γ 90.0
Ti 2a 0.050 0.000 0.947
Ti 2a 0.009 0.000 0.556
Ti 2a 0.352 0.000 0.607
Ti 2a 0.308 0.500 0.713
Ti 2a 0.051 0.500 0.445
Ti 2a 0.007 0.500 0.060
Ti 2a 0.353 0.500 0.114
Ti 2a 0.310 0.000 0.218
Si 2a 0.261 0.000 0.803
Si 2a 0.202 0.000 0.873
Si 2a 0.160 0.000 0.006
Si 2a 0.116 0.000 0.869
Si 2a 0.464 0.000 0.654
Si 2a 0.410 0.000 0.790
Si 2a 0.263 0.500 0.295
Si 2a 0.213 0.500 0.364
Si 2a 0.163 0.500 0.516
Si 2a 0.111 0.500 0.349
Si 2a 0.461 0.500 0.157
Si 2a 0.417 0.500 0.278
Se 2a 0.255 0.500 0.697
Se 2a 0.240 0.000 0.935
Se 2a 0.192 0.500 0.776
Se 2a 0.151 0.000 0.607
Se 2a 0.111 0.500 0.765
Se 2a 0.093 0.000 0.998
Se 2a 0.052 0.500 0.829
Se 2a 0.050 0.000 0.589
Se 2a 0.003 0.000 0.935
Se 2a 0.003 0.500 0.692
Se 2a 0.455 0.500 0.552
Se 2a 0.450 0.000 0.800
Se 2a 0.396 0.000 0.638
Se 2a 0.399 0.500 0.885
Se 2a 0.353 0.000 0.993
Se 2a 0.348 0.500 0.749
Se 2a 0.305 0.000 0.588
Se 2a 0.299 0.000 0.850
Se 2a 0.260 0.000 0.189
Se 2a 0.200 0.000 0.272
Se 2a 0.204 0.500 0.519
Se 2a 0.152 0.500 0.362
Se 2a 0.155 0.500 0.105
Se 2a 0.103 0.000 0.246
Se 2a 0.094 0.500 0.490
Se 2a 0.050 0.000 0.326
Se 2a 0.048 0.500 0.094
Se 2a 0.004 0.500 0.432
Se 2a 0.500 0.500 0.198
Se 2a 0.454 0.000 0.053
Se 2a 0.397 0.500 0.136
Se 2a 0.411 0.000 0.378
Se 2a 0.354 0.500 0.488
Se 2a 0.351 0.000 0.258
Se 2a 0.307 0.500 0.093
Se 2a 0.300 0.500 0.355
O 2a 0.187 0.000 0.970
O 2a 0.143 0.000 0.911
O 2a 0.243 0.500 0.372
O 2a 0.445 0.500 0.248
Ti has 5 or 6 Se at 2.35–2.71 Å; Si has 4 Se/O at 1.61–2.31 Å.
Volume 23.29 Å³/atom. Energy +7.1 meV/atom.
By those neighbours, the Ti polyhedra share edges with one another and form chains; the Si polyhedra share corners with one another and form chains. All the bonds between cations and anions together form sheets.

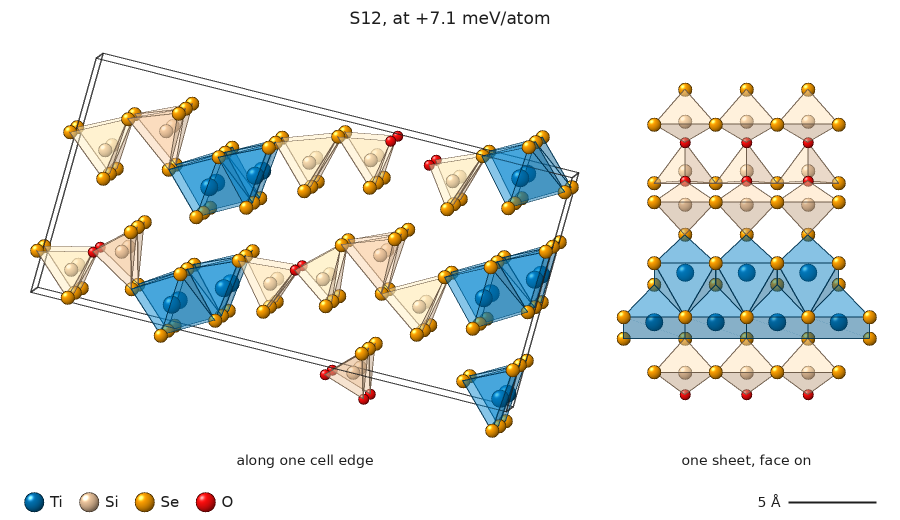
S12, at +7.1 meV/atom, seen along one cell edge (left) and as one sheet, face on (right), with its smallest cell outlined. Polyhedra are drawn round Ti and Si where four to nine neighbours enclose it.

S13, with 45 atoms in the cell that was calculated:
P1; a 3.522, b 14.105, c 21.702, α 80.4, β 87.3, γ 88.5
Ti 0.351 0.441 0.822
Ti 0.830 0.259 0.915
Ti 0.771 0.078 0.670
Ti 0.266 0.246 0.567
Ti 0.793 0.272 0.240
Ti 0.310 0.077 0.007
Si 0.316 0.687 0.894
Si 0.278 0.899 0.767
Si 0.175 0.674 0.567
Si 0.232 0.517 0.484
Si 0.274 0.101 0.338
Si 0.216 0.871 0.438
Si 0.777 0.714 0.203
Si 0.799 0.526 0.146
Si 0.800 0.891 0.095
Se 0.822 0.429 0.915
Se 0.743 0.246 0.662
Se 0.247 0.060 0.761
Se 0.801 0.654 0.962
Se 0.879 0.437 0.745
Se 0.357 0.250 0.836
Se 0.835 0.063 0.929
Se 0.799 0.860 0.707
Se 0.335 0.623 0.807
Se 0.294 0.853 0.870
Se 0.238 0.419 0.577
Se 0.268 0.261 0.334
Se 0.225 0.033 0.438
Se 0.661 0.629 0.632
Se 0.752 0.505 0.418
Se 0.789 0.245 0.490
Se 0.295 0.055 0.594
Se 0.736 0.815 0.387
Se 0.158 0.836 0.543
Se 0.773 0.445 0.245
Se 0.301 0.244 0.008
Se 0.785 0.048 0.101
Se 0.260 0.695 0.270
Se 0.319 0.498 0.084
Se 0.315 0.252 0.167
Se 0.797 0.067 0.276
Se 0.321 0.863 0.032
O 0.206 0.626 0.503
O 0.792 0.640 0.153
O 0.783 0.822 0.161
Ti has 5 or 6 Se at 2.34–2.86 Å; Si has 4 Se/O at 1.61–2.32 Å.
Volume 23.59 Å³/atom. Energy +7.2 meV/atom.
By those neighbours, the Ti polyhedra share edges with one another and form chains; the Si polyhedra share corners with one another and form chains. All the bonds between cations and anions together form sheets.

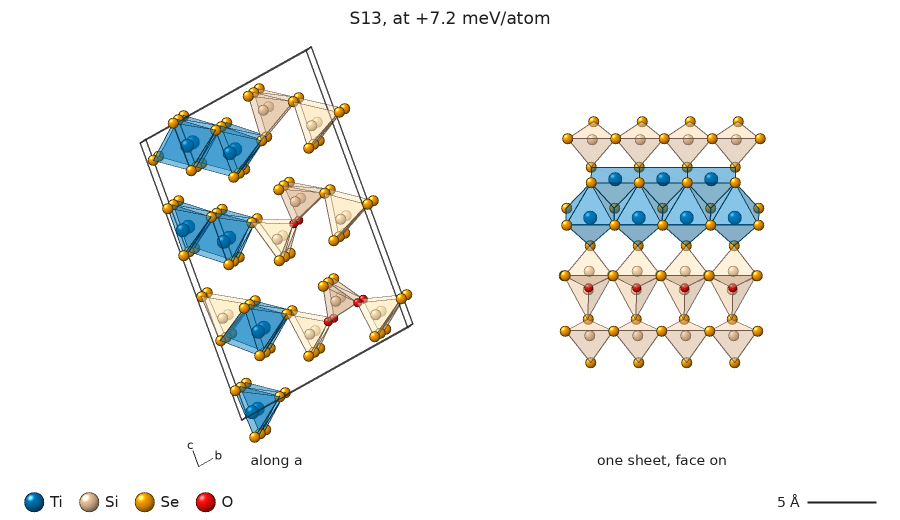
S13, at +7.2 meV/atom, seen along a (left) and as one sheet, face on (right), with its conventional cell outlined. Polyhedra are drawn round Ti and Si.

S14, with 60 atoms in the cell that was calculated:
P1; a 3.522, b 14.118, c 28.211, α 93.4, β 90.0, γ 90.0
Ti 0.069 0.047 0.897
Ti 0.069 0.455 0.978
Ti 0.575 0.406 0.284
Ti 0.068 0.706 0.482
Ti 0.568 0.567 0.894
Ti 0.569 0.943 0.985
Ti 0.069 0.901 0.300
Ti 0.568 0.797 0.389
Si 0.076 0.212 0.484
Si 0.070 0.114 0.596
Si 0.068 0.972 0.672
Si 0.069 0.108 0.765
Si 0.570 0.354 0.066
Si 0.572 0.219 0.173
Si 0.076 0.305 0.372
Si 0.568 0.610 0.574
Si 0.568 0.472 0.684
Si 0.568 0.630 0.761
Si 0.069 0.853 0.079
Si 0.069 0.738 0.170
Se 0.576 0.310 0.504
Se 0.072 0.069 0.517
Se 0.570 0.205 0.622
Se 0.068 0.382 0.706
Se 0.569 0.211 0.773
Se 0.068 0.984 0.811
Se 0.569 0.164 0.893
Se 0.068 0.421 0.895
Se 0.069 0.067 0.991
Se 0.568 0.319 0.987
Se 0.070 0.456 0.084
Se 0.571 0.208 0.092
Se 0.575 0.373 0.197
Se 0.072 0.126 0.195
Se 0.569 0.021 0.300
Se 0.075 0.266 0.294
Se 0.577 0.410 0.385
Se 0.077 0.164 0.406
Se 0.569 0.828 0.488
Se 0.568 0.571 0.495
Se 0.068 0.713 0.589
Se 0.566 0.467 0.603
Se 0.568 0.873 0.681
Se 0.068 0.733 0.768
Se 0.568 0.508 0.808
Se 0.069 0.684 0.892
Se 0.569 0.903 0.903
Se 0.569 0.578 0.988
Se 0.069 0.806 0.002
Se 0.569 0.957 0.091
Se 0.069 0.878 0.211
Se 0.569 0.638 0.181
Se 0.076 0.525 0.288
Se 0.569 0.760 0.305
Se 0.069 0.921 0.394
Se 0.068 0.661 0.399
O 0.069 0.012 0.619
O 0.069 0.062 0.710
O 0.568 0.580 0.706
O 0.069 0.766 0.113
Ti has 5 or 6 Se at 2.34–2.86 Å; Si has 4 Se/O at 1.61–2.32 Å.
Volume 23.34 Å³/atom. Energy +7.3 meV/atom.
By those neighbours, the Ti polyhedra share edges with one another and form chains; the Si polyhedra share corners with one another and form chains. All the bonds between cations and anions together form sheets.

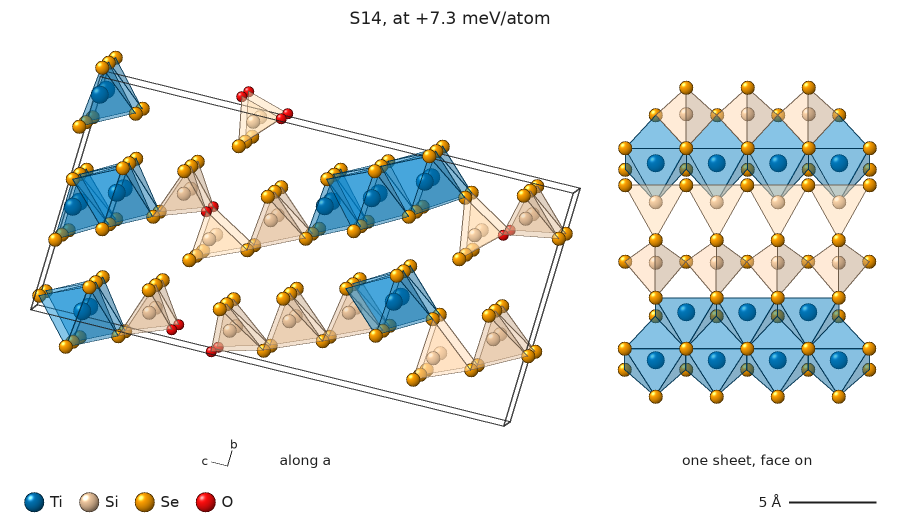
S14, at +7.3 meV/atom, seen along a (left) and as one sheet, face on (right), with its conventional cell outlined. Polyhedra are drawn round Ti and Si.

S15, with 60 atoms in the cell that was calculated:
P1; a 3.520, b 13.983, c 28.638, α 88.2, β 86.5, γ 90.0
Ti 0.053 0.940 0.956
Ti 0.012 0.553 0.040
Ti 0.358 0.615 0.351
Ti 0.814 0.722 0.440
Ti 0.553 0.441 0.957
Ti 0.510 0.056 0.042
Ti 0.858 0.118 0.348
Ti 0.316 0.228 0.433
Si 0.267 0.811 0.533
Si 0.206 0.866 0.652
Si 0.162 0.994 0.738
Si 0.118 0.858 0.826
Si 0.467 0.655 0.129
Si 0.415 0.795 0.236
Si 0.770 0.320 0.524
Si 0.712 0.382 0.641
Si 0.667 0.495 0.731
Si 0.613 0.337 0.839
Si 0.965 0.155 0.134
Si 0.921 0.279 0.222
Se 0.763 0.705 0.542
Se 0.243 0.938 0.579
Se 0.698 0.766 0.667
Se 0.158 0.591 0.749
Se 0.614 0.754 0.835
Se 0.096 0.987 0.871
Se 0.555 0.821 0.954
Se 0.053 0.585 0.959
Se 0.007 0.931 0.050
Se 0.506 0.690 0.052
Se 0.959 0.553 0.146
Se 0.454 0.802 0.156
Se 0.402 0.643 0.263
Se 0.905 0.890 0.257
Se 0.358 0.998 0.350
Se 0.854 0.758 0.359
Se 0.312 0.597 0.444
Se 0.305 0.860 0.457
Se 0.265 0.214 0.534
Se 0.749 0.452 0.567
Se 0.206 0.281 0.654
Se 0.653 0.345 0.760
Se 0.657 0.093 0.749
Se 0.104 0.235 0.856
Se 0.597 0.482 0.870
Se 0.053 0.322 0.959
Se 0.551 0.087 0.961
Se 0.507 0.430 0.051
Se 0.003 0.194 0.057
Se 0.458 0.052 0.147
Se 0.901 0.138 0.261
Se 0.415 0.379 0.233
Se 0.860 0.496 0.346
Se 0.356 0.262 0.352
Se 0.812 0.104 0.441
Se 0.808 0.367 0.448
O 0.189 0.958 0.684
O 0.145 0.900 0.772
O 0.696 0.474 0.674
O 0.948 0.247 0.166
Ti has 5 or 6 Se at 2.35–2.71 Å; Si has 4 Se/O at 1.61–2.32 Å.
Volume 23.44 Å³/atom. Energy +7.3 meV/atom.
By those neighbours, the Ti polyhedra share edges with one another and form chains; the Si polyhedra share corners with one another and form chains. All the bonds between cations and anions together form sheets.

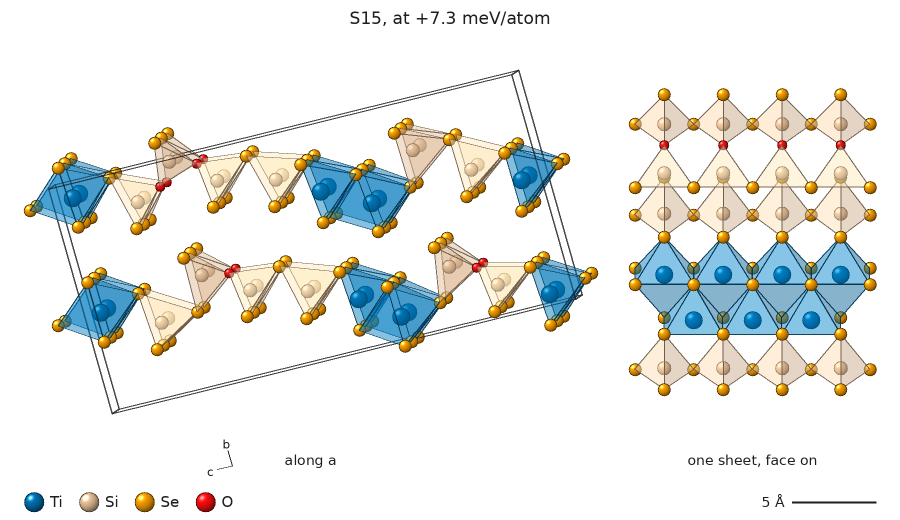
S15, at +7.3 meV/atom, seen along a (left) and as one sheet, face on (right), with its conventional cell outlined. Polyhedra are drawn round Ti and Si.

S16, with 45 atoms in the cell that was calculated:
Cm; a 28.485, b 3.523, c 23.438, α 90.0, β 115.8, γ 90.0
Ti 2a 0.875 0.500 0.187
Ti 2a 0.913 0.000 0.087
Ti 2a 0.128 0.500 0.328
Ti 2a 0.094 0.000 0.427
Ti 2a 0.293 0.000 0.650
Ti 2a 0.258 0.500 0.752
Si 2a 0.717 0.500 0.107
Si 2a 0.670 0.500 0.231
Si 2a 0.878 0.000 0.457
Si 2a 0.025 0.000 0.531
Si 2a 0.837 0.000 0.558
Si 2a 0.051 0.500 0.785
Si 2a 0.173 0.500 0.845
Si 2a 0.454 0.000 0.989
Si 2a 0.026 0.500 0.900
Se 2a 0.833 0.000 0.093
Se 2a 0.047 0.500 0.333
Se 2a 0.092 0.000 0.235
Se 2a 0.703 0.000 0.038
Se 2a 0.914 0.000 0.265
Se 2a 0.961 0.500 0.165
Se 2a 0.000 0.000 0.053
Se 2a 0.718 0.000 0.293
Se 2a 0.790 0.500 0.198
Se 2a 0.645 0.500 0.127
Se 2a 0.005 0.000 0.427
Se 2a 0.212 0.000 0.656
Se 2a 0.258 0.500 0.555
Se 2a 0.862 0.500 0.389
Se 2a 0.072 0.500 0.593
Se 2a 0.133 0.500 0.504
Se 2a 0.178 0.000 0.404
Se 2a 0.883 0.500 0.622
Se 2a 0.952 0.000 0.547
Se 2a 0.169 0.500 0.747
Se 2a 0.376 0.000 0.992
Se 2a 0.442 0.000 0.887
Se 2a 0.027 0.000 0.718
Se 2a 0.215 0.000 0.909
Se 2a 0.298 0.000 0.829
Se 2a 0.342 0.500 0.728
Se 2a 0.076 0.000 0.956
O 2a 0.836 0.000 0.489
O 2a 0.112 0.500 0.835
O 2a 0.018 0.500 0.827
Ti has 5 or 6 Se at 2.35–2.71 Å; Si has 4 Se/O at 1.61–2.32 Å.
Volume 23.52 Å³/atom. Energy +7.4 meV/atom.
By those neighbours, the Ti polyhedra share edges with one another and form chains; the Si polyhedra share corners with one another and form chains. All the bonds between cations and anions together form sheets.

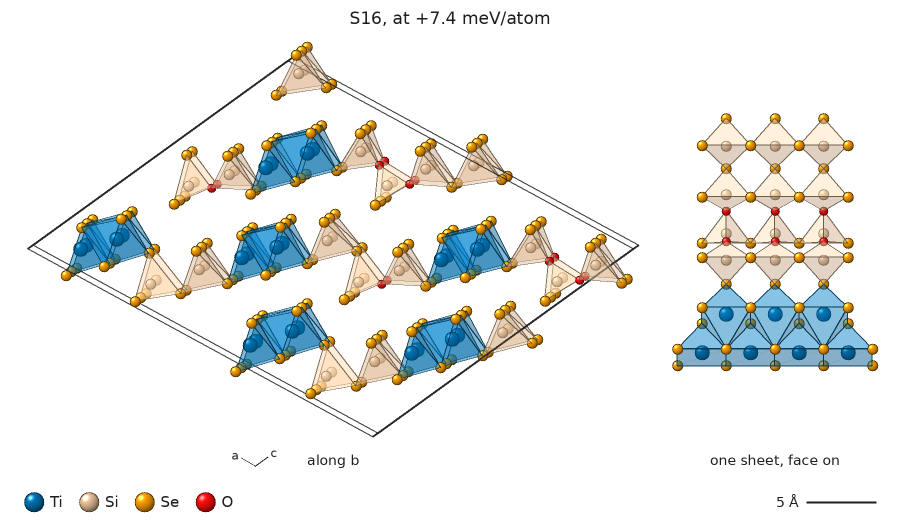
S16, at +7.4 meV/atom, seen along b (left) and as one sheet, face on (right), with its conventional cell outlined. Polyhedra are drawn round Ti and Si.

S17, with 15 atoms in the cell that was calculated:
Cm; a 13.733, b 3.523, c 14.961, α 90.0, β 103.2, γ 90.0
Ti 2a 0.285 0.000 0.274
Ti 2a 0.210 0.500 0.443
Si 2a 0.064 0.000 0.030
Si 2a 0.158 0.000 0.625
Si 2a 0.150 0.000 0.857
Se 2a 0.140 0.500 0.284
Se 2a 0.077 0.000 0.476
Se 2a 0.046 0.000 0.713
Se 2a 0.469 0.000 0.055
Se 2a 0.406 0.500 0.271
Se 2a 0.339 0.000 0.456
Se 2a 0.270 0.500 0.643
Se 2a 0.258 0.500 0.884
Se 2a 0.225 0.000 0.105
O 2a 0.069 0.000 0.920
Ti has 5 or 6 Se at 2.35–2.69 Å; Si has 4 Se/O at 1.62–2.31 Å.
Volume 23.49 Å³/atom. Energy +7.4 meV/atom.
By those neighbours, the Ti polyhedra share edges with one another and form chains; the Si polyhedra share corners with one another and form chains. All the bonds between cations and anions together form sheets.

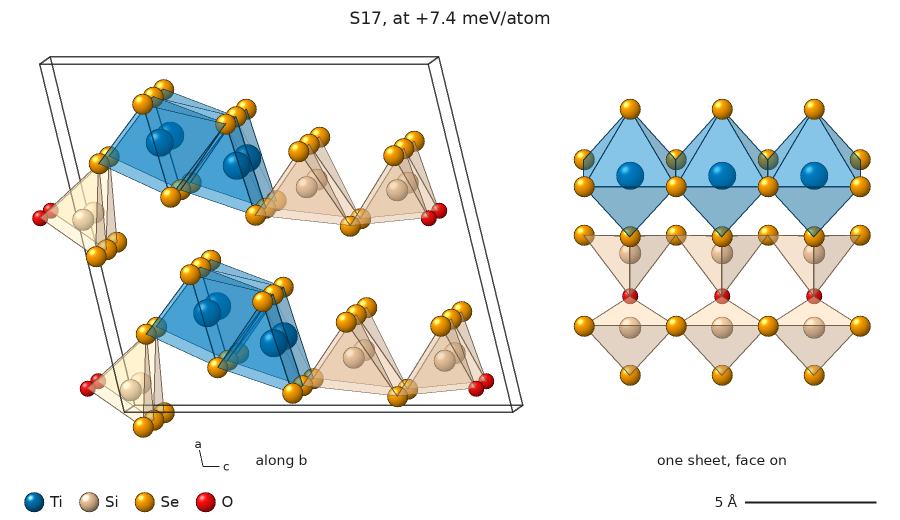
S17, at +7.4 meV/atom, seen along b (left) and as one sheet, face on (right), with its conventional cell outlined. Polyhedra are drawn round Ti and Si.

S18, with 60 atoms in the cell that was calculated:
P1; a 3.521, b 14.055, c 28.403, α 87.0, β 86.5, γ 90.0
Ti 0.501 0.803 0.546
Ti 0.801 0.947 0.942
Ti 0.755 0.569 0.038
Ti 0.044 0.698 0.460
Ti 0.003 0.311 0.541
Ti 0.295 0.449 0.957
Ti 0.091 0.109 0.362
Ti 0.548 0.214 0.450
Si 0.955 0.889 0.639
Si 0.911 0.008 0.728
Si 0.867 0.866 0.814
Si 0.210 0.668 0.128
Si 0.152 0.783 0.240
Si 0.104 0.605 0.337
Si 0.456 0.398 0.634
Si 0.410 0.506 0.726
Si 0.355 0.346 0.837
Si 0.258 0.058 0.028
Si 0.199 0.133 0.143
Si 0.156 0.257 0.230
Se 0.997 0.680 0.554
Se 0.993 0.940 0.563
Se 0.449 0.786 0.652
Se 0.902 0.601 0.743
Se 0.362 0.763 0.824
Se 0.844 0.996 0.857
Se 0.299 0.829 0.946
Se 0.796 0.595 0.955
Se 0.751 0.951 0.041
Se 0.249 0.706 0.049
Se 0.702 0.564 0.143
Se 0.193 0.809 0.160
Se 0.144 0.625 0.256
Se 0.638 0.867 0.269
Se 0.589 0.989 0.366
Se 0.088 0.744 0.373
Se 0.545 0.580 0.460
Se 0.542 0.841 0.464
Se 0.500 0.187 0.547
Se 0.494 0.448 0.558
Se 0.951 0.293 0.645
Se 0.395 0.356 0.756
Se 0.404 0.105 0.740
Se 0.847 0.245 0.854
Se 0.339 0.489 0.868
Se 0.792 0.330 0.962
Se 0.297 0.091 0.950
Se 0.248 0.447 0.050
Se 0.238 0.193 0.067
Se 0.691 0.035 0.161
Se 0.135 0.120 0.274
Se 0.651 0.358 0.240
Se 0.597 0.503 0.352
Se 0.589 0.249 0.366
Se 0.045 0.090 0.456
Se 0.043 0.354 0.459
O 0.938 0.977 0.673
O 0.895 0.909 0.759
O 0.439 0.485 0.669
O 0.184 0.227 0.174
Ti has 5 or 6 Se at 2.35–2.82 Å; Si has 4 Se/O at 1.61–2.33 Å.
Volume 23.35 Å³/atom. Energy +7.5 meV/atom.
By those neighbours, the Ti polyhedra share edges with one another and form chains; the Si polyhedra share corners with one another and form chains. All the bonds between cations and anions together form sheets.

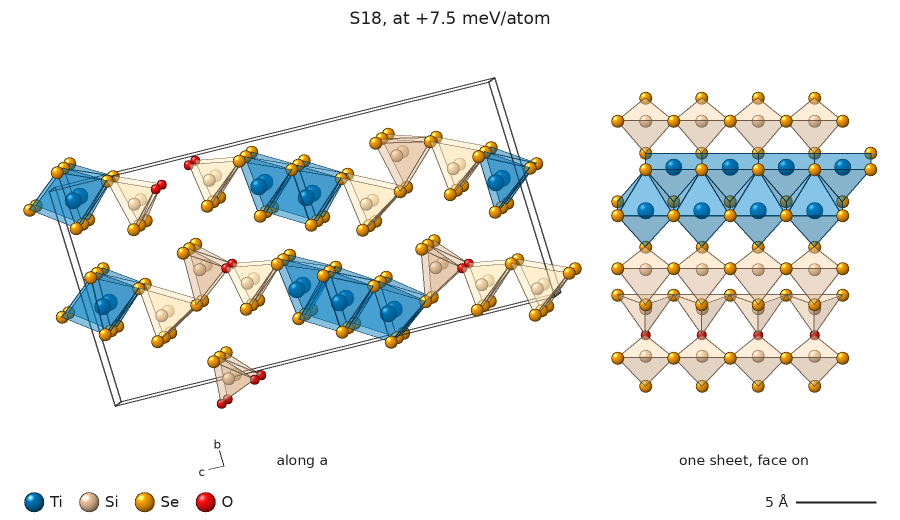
S18, at +7.5 meV/atom, seen along a (left) and as one sheet, face on (right), with its conventional cell outlined. Polyhedra are drawn round Ti and Si.

S19, with 45 atoms in the cell that was calculated:
Pm; a 14.531, b 3.523, c 21.093, α 90.0, β 101.6, γ 90.0
Ti 1a 0.478 0.000 0.193
Ti 1b 0.099 0.500 0.331
Ti 1b 0.461 0.500 0.520
Ti 1a 0.282 0.000 0.423
Ti 1a 0.079 0.000 0.650
Ti 1b 0.252 0.500 0.753
Si 1a 0.698 0.000 0.111
Si 1b 0.305 0.500 0.093
Si 1a 0.916 0.000 0.236
Si 1b 0.713 0.500 0.454
Si 1b 0.896 0.500 0.558
Si 1b 0.694 0.500 0.780
Si 1b 0.515 0.500 0.843
Si 1b 0.082 0.500 0.994
Si 1b 0.855 0.500 0.898
Se 1b 0.459 0.500 0.095
Se 1b 0.262 0.500 0.328
Se 1a 0.071 0.000 0.236
Se 1b 0.656 0.500 0.041
Se 1b 0.470 0.500 0.271
Se 1a 0.279 0.000 0.159
Se 1a 0.048 0.000 0.055
Se 1b 0.888 0.500 0.301
Se 1a 0.652 0.000 0.205
Se 1a 0.859 0.000 0.130
Se 1a 0.448 0.000 0.424
Se 1a 0.242 0.000 0.654
Se 1b 0.049 0.500 0.553
Se 1a 0.687 0.000 0.384
Se 1a 0.459 0.000 0.599
Se 1b 0.275 0.500 0.505
Se 1a 0.088 0.000 0.411
Se 1a 0.874 0.000 0.624
Se 1b 0.638 0.500 0.537
Se 1b 0.421 0.500 0.744
Se 1b 0.236 0.500 0.987
Se 1b 0.009 0.500 0.889
Se 1a 0.672 0.000 0.711
Se 1a 0.498 0.000 0.909
Se 1a 0.251 0.000 0.832
Se 1b 0.064 0.500 0.729
Se 1a 0.808 0.000 0.952
O 1b 0.826 0.500 0.489
O 1b 0.623 0.500 0.830
O 1b 0.801 0.500 0.823
Ti has 5 or 6 Se at 2.35–2.84 Å (uncounted ones from 2.92); Si has 4 Se/O at 1.61–2.32 Å.
Volume 23.50 Å³/atom. Energy +7.6 meV/atom.
By those neighbours, the Ti polyhedra share edges with one another and form chains; the Si polyhedra share corners with one another and form chains. All the bonds between cations and anions together form sheets.

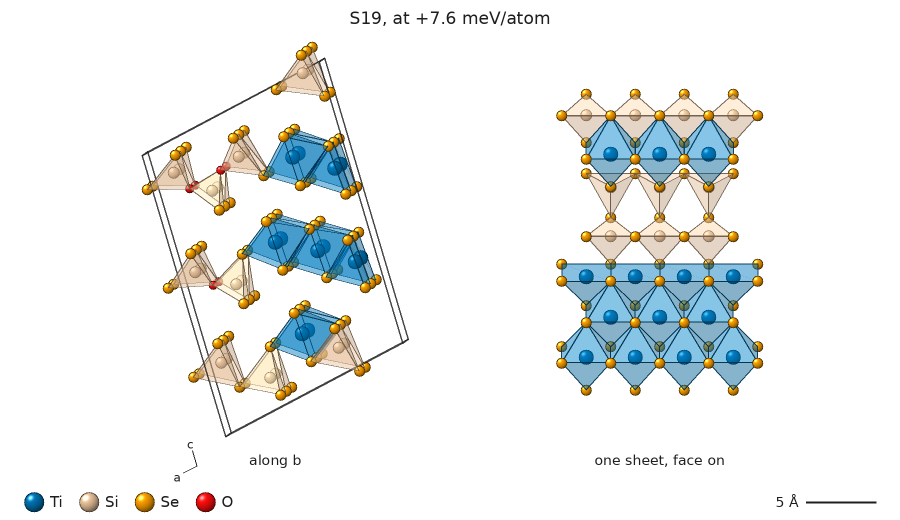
S19, at +7.6 meV/atom, seen along b (left) and as one sheet, face on (right), with its conventional cell outlined. Polyhedra are drawn round Ti and Si.

The lowest state's formation energy from the elements is -0.983 eV per atom. It lies at +81.3 meV/atom against the lowest mixture of the competing phases that were tried. At 0 K in this potential, Ti2Si3Se9O is unstable against decomposition into SiO2, TiSe2 and SiSe2. In this potential, at 100, 200, 300, 450, 600, 750 and 900 K Ti2Si3Se9O is unstable, and would split into SiO2, SiSe2 and TiSe2.
